# Absorption with the atoms in motion: CeCr2AgO8, polymorph S1

The nominal charges in CeCr2AgO8 are Ce +3, Cr +6, Ag +1 and O -2.

## Absorption with the atoms in motion, of CeCr2AgO8 in polymorph S1

Structure: S1 (P-1), 24 atoms
Spins: parallel (Ce↑, Ce↑), held fully ordered at every temperature; U − J: Ce 4.9 eV, from the calculation of the Hubbard U

Displacing a supercell's atoms lets light drive transitions that the static crystal forbids, by momentum or by symmetry, and it shifts and smears the allowed ones. So the independent-particle spectrum of the main supercell of 48 atoms, from the calculation of the gap against temperature, is compared at rest and as displaced for 300 K. Each is VASP's, in r²SCAN+rVV10+U at the held density, on a 3×3×3 mesh of 14 distinct wave vectors, with Gaussians of 0.1 eV. It is used up to 5.12 eV, within which the empty bands cover every transition. The density comes from one wave vector and the mesh need not have the crystal's symmetry, so directions that should be alike can differ a little.

### At rest

The least gap on the mesh is 1.6196 eV. VASP printed these diagonal components:

```
  frequency dependent IMAGINARY DIELECTRIC FUNCTION (independent particle, no local field effects) density-density
     E(ev)      X         Y         Z
    0.500000    0.000000    0.000000    0.000000
    0.600000    0.000000    0.000000    0.000000
    0.700000    0.000000    0.000000    0.000000
    0.800000    0.000000    0.000000    0.000000
    0.900000    0.000000    0.000000    0.000000
    1.000000    0.000000    0.000000    0.000000
    1.100000    0.000000    0.000000    0.000000
    1.200000    0.000000    0.000000    0.000000
    1.300000    0.000001    0.000000    0.000000
    1.400000    0.000221    0.000131    0.000034
    1.500000    0.014725    0.010438    0.002258
    1.600000    0.196934    0.168766    0.031580
    1.700000    0.880100    0.819646    0.203270
    1.800000    1.724117    1.676367    1.066794
    1.900000    2.293214    2.383661    2.898537
    2.000000    3.077630    2.967048    3.753263
    2.100000    3.264510    2.716409    3.612267
    2.200000    3.565283    3.237083    4.175918
    2.300000    4.330280    4.221271    4.372139
    2.400000    4.891005    5.540754    4.469789
    2.500000    3.638296    5.492446    3.550529
    2.600000    2.255429    4.055072    2.394093
    2.700000    1.944892    3.597064    2.079382
    2.800000    2.256548    3.222410    2.176646
    2.900000    2.284951    2.501166    2.127945
    3.000000    2.369850    2.155699    2.058374
    3.100000    2.685471    2.228512    2.207721
    3.200000    3.412579    3.028401    2.096420
    3.300000    4.593025    3.643323    2.212927
    3.400000    5.321078    3.816217    2.398000
    3.500000    5.238690    4.137039    2.648609
    3.600000    5.264332    4.567353    3.467900
    3.700000    5.583722    4.493166    4.587762
    3.800000    5.878866    4.506491    6.128959
    3.900000    6.326482    4.782480    7.763388
    4.000000    6.427639    5.139550    8.302878
    4.100000    5.990766    5.524869    7.592313
    4.200000    5.151947    5.494784    6.963385
    4.300000    4.202116    5.338233    6.075404
    4.400000    3.404606    4.480040    4.906714
    4.500000    3.126478    3.984034    4.146157
    4.600000    3.030165    3.671688    3.568991
    4.700000    3.182151    3.350175    3.248135
    4.800000    3.526834    3.264107    3.079172
    4.900000    3.903828    3.415325    3.191008
    5.000000    4.603814    3.783300    3.556492
    5.100000    4.818107    3.838126    3.654591
```

### At 300 K, pattern 1, forward

The least gap on the mesh is 1.2245 eV. VASP printed these diagonal components:

```
  frequency dependent IMAGINARY DIELECTRIC FUNCTION (independent particle, no local field effects) density-density
     E(ev)      X         Y         Z
    0.500000    0.000000    0.000000    0.000000
    0.600000    0.000000    0.000000    0.000000
    0.700000    0.000000    0.000000    0.000000
    0.800000    0.000000    0.000000    0.000000
    0.900000    0.000001    0.000002    0.000000
    1.000000    0.000358    0.000567    0.000104
    1.100000    0.016298    0.024412    0.005859
    1.200000    0.146655    0.189197    0.063376
    1.300000    0.456150    0.456921    0.223273
    1.400000    0.739305    0.697428    0.455245
    1.500000    0.940666    0.963039    0.781032
    1.600000    1.257934    1.268561    1.027698
    1.700000    1.784841    1.602127    1.321851
    1.800000    2.895562    1.882990    2.394385
    1.900000    4.014615    2.150058    3.643989
    2.000000    3.870019    2.983552    3.538054
    2.100000    3.727797    3.823228    3.291681
    2.200000    3.341591    3.948953    3.262783
    2.300000    2.788515    3.328685    2.829752
    2.400000    2.787428    2.990407    2.870481
    2.500000    2.610912    3.642720    3.023308
    2.600000    2.570220    4.358448    3.026682
    2.700000    3.194850    4.622311    3.006903
    2.800000    3.643399    4.067001    2.954181
    2.900000    4.179899    3.678367    2.944776
    3.000000    4.853337    3.803930    2.908894
    3.100000    5.502048    4.102453    2.924019
    3.200000    6.063421    4.206182    3.170091
    3.300000    6.259452    4.157252    3.622405
    3.400000    5.945103    4.093851    4.226670
    3.500000    5.846874    3.868962    4.547902
    3.600000    5.386345    3.816967    4.853907
    3.700000    5.098805    4.317098    5.400275
    3.800000    5.100529    4.731691    5.938577
    3.900000    4.873639    4.697137    5.780477
    4.000000    4.601608    4.709872    5.433632
    4.100000    4.415469    4.863813    5.531414
    4.200000    4.365031    4.803799    5.456319
    4.300000    4.312584    4.444594    4.911019
    4.400000    4.305376    4.099070    4.696209
    4.500000    4.089788    4.030901    4.472343
    4.600000    3.965997    4.275847    4.509575
    4.700000    4.066335    4.255243    4.505953
    4.800000    4.341395    3.984544    4.270478
    4.900000    4.918221    3.951308    4.204914
    5.000000    5.027572    3.984791    4.418024
    5.100000    4.903634    4.284475    4.662262
```

### At 300 K, pattern 1, reversed

The least gap on the mesh is 1.3633 eV. VASP printed these diagonal components:

```
  frequency dependent IMAGINARY DIELECTRIC FUNCTION (independent particle, no local field effects) density-density
     E(ev)      X         Y         Z
    0.500000    0.000000    0.000000    0.000000
    0.600000    0.000000    0.000000    0.000000
    0.700000    0.000000    0.000000    0.000000
    0.800000    0.000000    0.000000    0.000000
    0.900000    0.000000    0.000000    0.000000
    1.000000    0.000000    0.000000    0.000000
    1.100000    0.000017    0.000047    0.000015
    1.200000    0.002149    0.005920    0.002244
    1.300000    0.050398    0.127917    0.067014
    1.400000    0.380706    0.590285    0.489444
    1.500000    1.475608    1.093014    1.165280
    1.600000    2.820989    1.626314    1.584972
    1.700000    3.457083    1.698680    2.344221
    1.800000    2.997584    1.744474    3.401592
    1.900000    2.286799    2.191452    3.581403
    2.000000    2.237243    2.655049    2.559829
    2.100000    2.292127    3.436931    2.436544
    2.200000    3.173299    4.184997    3.174795
    2.300000    3.499054    3.929206    3.568271
    2.400000    3.443331    3.540682    3.108335
    2.500000    3.091665    3.103284    2.759197
    2.600000    2.589752    2.825566    2.594127
    2.700000    2.556770    3.552129    2.874806
    2.800000    2.773753    4.330125    3.049676
    2.900000    2.971633    4.226365    2.870613
    3.000000    3.253290    3.687422    2.944461
    3.100000    3.553972    3.535764    3.392596
    3.200000    3.900822    3.773248    3.592539
    3.300000    4.342567    4.061441    3.460591
    3.400000    4.837269    4.638673    3.746707
    3.500000    5.065521    4.891040    4.471969
    3.600000    5.091746    4.726256    5.680863
    3.700000    5.187088    4.674605    6.641297
    3.800000    5.308433    4.782481    6.785719
    3.900000    5.073509    4.849239    6.963648
    4.000000    4.822585    4.797978    7.144278
    4.100000    4.979892    4.964690    6.768996
    4.200000    4.907827    4.933658    5.953189
    4.300000    4.362708    4.554830    5.115659
    4.400000    4.062146    4.114084    4.300700
    4.500000    3.782310    3.758693    3.667261
    4.600000    3.645458    3.594016    3.244689
    4.700000    3.662944    3.707099    3.193639
    4.800000    3.877942    3.841328    3.357685
    4.900000    3.975854    3.764481    3.478961
    5.000000    4.100609    3.846759    3.735168
    5.100000    4.338917    3.779026    3.808804
```

### At 300 K, pattern 2, forward

The least gap on the mesh is 1.3127 eV. VASP printed these diagonal components:

```
  frequency dependent IMAGINARY DIELECTRIC FUNCTION (independent particle, no local field effects) density-density
     E(ev)      X         Y         Z
    0.500000    0.000000    0.000000    0.000000
    0.600000    0.000000    0.000000    0.000000
    0.700000    0.000000    0.000000    0.000000
    0.800000    0.000000    0.000000    0.000000
    0.900000    0.000000    0.000000    0.000000
    1.000000    0.000000    0.000000    0.000000
    1.100000    0.000106    0.000019    0.000100
    1.200000    0.008869    0.002133    0.008257
    1.300000    0.136986    0.053541    0.135509
    1.400000    0.529219    0.404420    0.628417
    1.500000    0.977291    1.245347    1.425124
    1.600000    1.454408    1.834515    2.115016
    1.700000    2.029022    2.248414    2.478438
    1.800000    2.461869    2.965340    3.097215
    1.900000    2.471499    3.120235    3.658689
    2.000000    2.411804    2.908718    3.643332
    2.100000    2.841787    3.252200    4.363718
    2.200000    3.013393    3.788330    4.443256
    2.300000    2.483796    4.039670    2.990143
    2.400000    2.234739    3.563550    2.250542
    2.500000    2.835833    3.958879    2.506836
    2.600000    3.421807    4.151461    3.056487
    2.700000    3.578528    4.076990    3.563197
    2.800000    2.974852    3.820540    3.506179
    2.900000    2.335769    3.461485    3.113251
    3.000000    2.572777    3.631530    3.065303
    3.100000    3.433365    4.086073    3.497235
    3.200000    4.217514    4.215354    3.995364
    3.300000    4.540008    4.853985    4.430072
    3.400000    4.797527    5.672036    5.007955
    3.500000    4.681260    5.537916    5.630271
    3.600000    4.637874    5.139156    5.910651
    3.700000    4.890988    4.992660    6.029870
    3.800000    4.874431    5.170479    6.105654
    3.900000    4.763410    5.334036    6.209186
    4.000000    4.673985    4.887830    5.898861
    4.100000    4.610344    4.564892    5.515807
    4.200000    4.528302    4.417131    5.216972
    4.300000    4.380361    4.125057    4.837257
    4.400000    4.009029    4.250272    4.303387
    4.500000    3.726499    4.447476    4.039814
    4.600000    3.616000    4.163224    3.858422
    4.700000    3.537652    4.133948    3.551421
    4.800000    3.618705    4.265275    3.422195
    4.900000    3.905230    4.205506    3.541458
    5.000000    4.203315    4.273414    3.845322
    5.100000    4.393353    4.249936    4.166308
```

### At 300 K, pattern 2, reversed

The least gap on the mesh is 1.3054 eV. VASP printed these diagonal components:

```
  frequency dependent IMAGINARY DIELECTRIC FUNCTION (independent particle, no local field effects) density-density
     E(ev)      X         Y         Z
    0.500000    0.000000    0.000000    0.000000
    0.600000    0.000000    0.000000    0.000000
    0.700000    0.000000    0.000000    0.000000
    0.800000    0.000000    0.000000    0.000000
    0.900000    0.000000    0.000000    0.000000
    1.000000    0.000011    0.000001    0.000001
    1.100000    0.001956    0.000285    0.000140
    1.200000    0.060778    0.013314    0.006280
    1.300000    0.465974    0.167000    0.079515
    1.400000    1.268253    0.650757    0.263904
    1.500000    1.652364    1.353045    0.430838
    1.600000    2.363682    2.563166    1.090748
    1.700000    3.644262    3.501502    1.883151
    1.800000    4.211190    3.820168    2.339270
    1.900000    4.135160    3.628816    2.550734
    2.000000    3.238847    3.170707    2.437661
    2.100000    2.840364    3.270616    2.342765
    2.200000    2.669898    3.351269    2.662740
    2.300000    2.378234    3.203204    3.124594
    2.400000    2.746382    3.193230    3.717934
    2.500000    2.816254    3.110772    3.924525
    2.600000    3.028194    3.075449    3.423543
    2.700000    3.674509    3.161786    2.679558
    2.800000    4.296721    2.994541    2.273318
    2.900000    4.964275    3.170580    2.611136
    3.000000    5.079489    3.464040    3.108218
    3.100000    4.980409    3.437573    2.930505
    3.200000    5.686633    3.913883    2.932990
    3.300000    5.759919    4.082642    3.307981
    3.400000    5.549733    4.097721    3.935762
    3.500000    5.964033    4.330452    4.446426
    3.600000    6.028555    4.494073    4.593345
    3.700000    5.844691    4.613198    4.567345
    3.800000    5.487216    4.735766    4.703551
    3.900000    5.201580    4.494758    5.090836
    4.000000    4.820535    4.173990    5.401239
    4.100000    4.369219    4.021834    5.563585
    4.200000    4.185393    4.113594    5.462288
    4.300000    3.988074    4.191417    5.287649
    4.400000    3.838612    4.089404    5.189533
    4.500000    3.871052    3.965752    4.851882
    4.600000    3.946500    3.733417    4.359357
    4.700000    4.217201    3.672950    3.975708
    4.800000    4.410297    3.644679    3.703879
    4.900000    4.444073    3.498417    3.755618
    5.000000    4.430193    3.583447    3.957739
    5.100000    4.569779    3.720579    4.074188
```

### The onset and the weight

VASP's data file has the same curves more finely. Averaged over the three directions, over steps of 0.02 eV, and over each pair of arrangements, they are:

```
E (eV), at rest, pattern 1, pattern 2
0.98 0.0000 0.0001 0.0000
1.00 0.0000 0.0002 0.0000
1.02 0.0000 0.0004 0.0000
1.04 0.0000 0.0010 0.0000
1.06 0.0000 0.0022 0.0001
1.08 0.0000 0.0043 0.0002
1.10 0.0000 0.0079 0.0005
1.12 0.0000 0.0137 0.0011
1.14 0.0000 0.0222 0.0023
1.16 0.0000 0.0340 0.0047
1.18 0.0000 0.0494 0.0092
1.20 0.0000 0.0685 0.0169
1.22 0.0000 0.0915 0.0296
1.24 0.0000 0.1186 0.0494
1.26 0.0000 0.1503 0.0786
1.28 0.0000 0.1874 0.1195
1.30 0.0000 0.2307 0.1740
1.32 0.0000 0.2809 0.2426
1.34 0.0000 0.3386 0.3246
1.36 0.0000 0.4041 0.4177
1.38 0.0000 0.4777 0.5187
1.40 0.0001 0.5592 0.6243
1.42 0.0004 0.6487 0.7318
1.44 0.0009 0.7456 0.8401
1.46 0.0021 0.8491 0.9498
1.48 0.0046 0.9579 1.0626
1.50 0.0094 1.0698 1.1812
1.52 0.0179 1.1826 1.3080
1.54 0.0320 1.2935 1.4445
1.56 0.0542 1.4004 1.5908
1.58 0.0872 1.5018 1.7450
1.60 0.1334 1.5974 1.9036
1.62 0.1956 1.6881 2.0624
1.64 0.2758 1.7752 2.2170
1.66 0.3757 1.8607 2.3641
1.68 0.4958 1.9467 2.5020
1.70 0.6354 2.0351 2.6302
1.72 0.7916 2.1275 2.7497
1.74 0.9598 2.2254 2.8614
1.76 1.1345 2.3296 2.9659
1.78 1.3115 2.4394 3.0623
1.80 1.4893 2.5527 3.1483
1.82 1.6707 2.6649 3.2194
1.84 1.8617 2.7697 3.2701
1.86 2.0681 2.8601 3.2951
1.88 2.2913 2.9302 3.2913
1.90 2.5249 2.9766 3.2594
1.92 2.7539 2.9996 3.2046
1.94 2.9580 3.0035 3.1363
1.96 3.1172 2.9951 3.0667
1.98 3.2191 2.9827 3.0079
2.00 3.2630 2.9747 2.9702
2.02 3.2605 2.9783 2.9598
2.04 3.2318 2.9985 2.9780
2.06 3.2000 3.0378 3.0213
2.08 3.1851 3.0956 3.0824
2.10 3.1999 3.1687 3.1518
2.12 3.2485 3.2514 3.2192
2.14 3.3273 3.3361 3.2754
2.16 3.4282 3.4138 3.3135
2.18 3.5414 3.4752 3.3288
2.20 3.6594 3.5126 3.3200
2.22 3.7785 3.5210 3.2881
2.24 3.8990 3.5002 3.2369
2.26 4.0247 3.4545 3.1726
2.28 4.1604 3.3925 3.1032
2.30 4.3086 3.3242 3.0373
2.32 4.4676 3.2594 2.9828
2.34 4.6290 3.2053 2.9454
2.36 4.7784 3.1654 2.9281
2.38 4.8965 3.1394 2.9310
2.40 4.9629 3.1237 2.9520
2.42 4.9606 3.1130 2.9878
2.44 4.8804 3.1018 3.0342
2.46 4.7226 3.0862 3.0867
2.48 4.4980 3.0646 3.1407
2.50 4.2255 3.0384 3.1918
2.52 3.9286 3.0113 3.2369
2.54 3.6305 2.9882 3.2748
2.56 3.3515 2.9749 3.3062
2.58 3.1065 2.9762 3.3336
2.60 2.9045 2.9953 3.3595
2.62 2.7495 3.0334 3.3854
2.64 2.6411 3.0884 3.4108
2.66 2.5754 3.1558 3.4334
2.68 2.5453 3.2291 3.4493
2.70 2.5414 3.3007 3.4549
2.72 2.5524 3.3638 3.4475
2.74 2.5670 3.4131 3.4263
2.76 2.5755 3.4462 3.3934
2.78 2.5712 3.4638 3.3530
2.80 2.5509 3.4693 3.3114
2.82 2.5152 3.4676 3.2755
2.84 2.4675 3.4644 3.2514
2.86 2.4129 3.4640 3.2432
2.88 2.3571 3.4688 3.2522
2.90 2.3052 3.4789 3.2768
2.92 2.2612 3.4929 3.3133
2.94 2.2276 3.5093 3.3567
2.96 2.2053 3.5277 3.4021
2.98 2.1946 3.5490 3.4458
3.00 2.1954 3.5757 3.4868
3.02 2.2076 3.6105 3.5258
3.04 2.2315 3.6550 3.5659
3.06 2.2672 3.7089 3.6109
3.08 2.3150 3.7701 3.6642
3.10 2.3746 3.8351 3.7282
3.12 2.4460 3.9004 3.8034
3.14 2.5290 3.9627 3.8882
3.16 2.6235 4.0200 3.9789
3.18 2.7295 4.0714 4.0711
3.20 2.8464 4.1174 4.1598
3.22 2.9720 4.1591 4.2412
3.24 3.1031 4.1982 4.3137
3.26 3.2351 4.2363 4.3781
3.28 3.3631 4.2755 4.4375
3.30 3.4822 4.3176 4.4960
3.32 3.5885 4.3637 4.5572
3.34 3.6785 4.4143 4.6234
3.36 3.7506 4.4689 4.6946
3.38 3.8051 4.5254 4.7690
3.40 3.8444 4.5812 4.8432
3.42 3.8735 4.6336 4.9134
3.44 3.8986 4.6804 4.9761
3.46 3.9260 4.7205 5.0284
3.48 3.9615 4.7540 5.0690
3.50 4.0090 4.7818 5.0977
3.52 4.0707 4.8062 5.1160
3.54 4.1466 4.8299 5.1260
3.56 4.2350 4.8560 5.1306
3.58 4.3322 4.8875 5.1325
3.60 4.4331 4.9266 5.1340
3.62 4.5326 4.9741 5.1365
3.64 4.6272 5.0295 5.1405
3.66 4.7159 5.0909 5.1457
3.68 4.8014 5.1553 5.1513
3.70 4.8887 5.2196 5.1564
3.72 4.9838 5.2807 5.1606
3.74 5.0916 5.3355 5.1640
3.76 5.2147 5.3817 5.1677
3.78 5.3534 5.4171 5.1726
3.80 5.5054 5.4404 5.1796
3.82 5.6665 5.4506 5.1881
3.84 5.8317 5.4476 5.1960
3.86 5.9948 5.4320 5.1998
3.88 6.1495 5.4060 5.1960
3.90 6.2895 5.3728 5.1816
3.92 6.4092 5.3368 5.1557
3.94 6.5042 5.3032 5.1193
3.96 6.5716 5.2765 5.0751
3.98 6.6104 5.2594 5.0262
4.00 6.6218 5.2521 4.9762
4.02 6.6081 5.2525 4.9277
4.04 6.5727 5.2566 4.8826
4.06 6.5189 5.2602 4.8420
4.08 6.4500 5.2600 4.8061
4.10 6.3687 5.2536 4.7745
4.12 6.2776 5.2394 4.7466
4.14 6.1794 5.2160 4.7218
4.16 6.0774 5.1812 4.6989
4.18 5.9739 5.1327 4.6769
4.20 5.8699 5.0690 4.6537
4.22 5.7635 4.9906 4.6275
4.24 5.6495 4.9006 4.5960
4.26 5.5214 4.8044 4.5584
4.28 5.3735 4.7083 4.5151
4.30 5.2040 4.6174 4.4683
4.32 5.0161 4.5347 4.4209
4.34 4.8177 4.4603 4.3766
4.36 4.6196 4.3920 4.3379
4.38 4.4327 4.3271 4.3060
4.40 4.2653 4.2629 4.2803
4.42 4.1221 4.1986 4.2583
4.44 4.0031 4.1346 4.2369
4.46 3.9054 4.0730 4.2129
4.48 3.8238 4.0164 4.1842
4.50 3.7526 3.9675 4.1501
4.52 3.6866 3.9284 4.1112
4.54 3.6219 3.9001 4.0693
4.56 3.5562 3.8825 4.0264
4.58 3.4894 3.8741 3.9847
4.60 3.4240 3.8729 3.9465
4.62 3.3643 3.8762 3.9135
4.64 3.3156 3.8817 3.8870
4.66 3.2818 3.8877 3.8677
4.68 3.2643 3.8932 3.8552
4.70 3.2607 3.8985 3.8484
4.72 3.2661 3.9043 3.8455
4.74 3.2745 3.9114 3.8446
4.76 3.2815 3.9204 3.8444
4.78 3.2859 3.9318 3.8441
4.80 3.2904 3.9457 3.8443
4.82 3.3005 3.9621 3.8459
4.84 3.3229 3.9809 3.8503
4.86 3.3633 4.0019 3.8589
4.88 3.4241 4.0247 3.8727
4.90 3.5043 4.0490 3.8921
4.92 3.5995 4.0746 3.9169
4.94 3.7027 4.1012 3.9465
4.96 3.8057 4.1288 3.9795
4.98 3.9004 4.1571 4.0142
5.00 3.9799 4.1854 4.0488
5.02 4.0397 4.2130 4.0818
5.04 4.0783 4.2386 4.1125
5.06 4.0981 4.2613 4.1409
5.08 4.1042 4.2804 4.1682
5.10 4.1036 4.2960 4.1958
```

Each is summed from zero, a row standing for 0.01 eV on either side, and the table gives the photon energy by which the area reaches each value. Areas are used since the mesh leaves spikes in the curve itself.

| Area under ε₂ from zero (eV) | Reached at rest by (eV) | At 300 K, pattern 1 (eV) | At 300 K, pattern 2 (eV) | Shift (meV) |
| --- | --- | --- | --- | --- |
| 0.01 | 1.626 | 1.261 | 1.311 | −340 ± 25 |
| 0.03 | 1.683 | 1.344 | 1.371 | −326 ± 13 |
| 0.1 | 1.766 | 1.463 | 1.467 | −301 ± 2 |
| 0.3 | 1.882 | 1.618 | 1.606 | −270 ± 6 |
| 1 | 2.111 | 1.914 | 1.860 | −224 ± 27 |
| 3 | 2.602 | 2.542 | 2.502 | −80 ± 20 |

The area in each window, in eV, shows how the motion changes the absorption there.

| Window (eV) | At rest | At 300 K |
| --- | --- | --- |
| 1.0 to 1.5 | 0.0003 | 0.1357 ± 0.0001 |
| 1.5 to 2.0 | 0.6418 | 1.2154 ± 0.0922 |
| 2.0 to 2.5 | 1.9999 | 1.5828 ± 0.0317 |
| 2.5 to 3.0 | 1.3390 | 1.6637 ± 0.0109 |
| 3.0 to 3.5 | 1.5631 | 2.1279 ± 0.0247 |
| 3.5 to 4.0 | 2.6455 | 2.5852 ± 0.0134 |
| 4.0 to 4.5 | 2.6920 | 2.3283 ± 0.0548 |
| 4.5 to 5.0 | 1.7291 | 1.9707 ± 0.0106 |

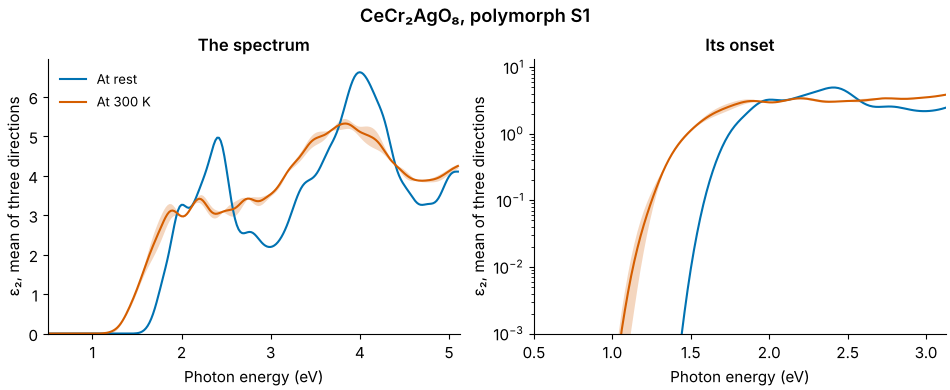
The imaginary part of the permittivity in a supercell of 48 atoms, at rest and displaced as at 300 K, on a linear and a logarithmic scale. The shading spans the two pairs of arrangements. Both curves have the same Gaussian smearing of 0.1 eV.

### Limits

The mesh's least gap at rest is 1.62 eV, against 1.60 eV at the wave vectors where the gap's shift is followed. A mesh this coarse can leave false peaks in either curve, and no finer one was tried.

The smallest areas can follow the smearing's tail and each arrangement's outermost levels, whose least gaps on the mesh are 1.22, 1.36, 1.31 and 1.31 eV. Those depend on the supercell's size, so these shifts aren't the gap's.

Electrons and holes don't interact, the gap is that of r²SCAN+rVV10+U, and spin–orbit coupling, thermal expansion and polar waves longer than the supercell are left out.

The bars are half the difference between two pairs of arrangements, and at least one in the last digit. They cover sampling alone, and two pairs can agree by chance.

The displacements are those of PET-MAD's harmonic phonons, and DFT's restoring work on them is 1.25 times the harmonic one.

### Wall time and hardware

VASP, r²SCAN+rVV10+U with spin, self-consistent density and optical spectrum of a supercell of 48 atoms: 77 min of wall time in one run, on 60 virtual x86-64 CPUs of shared hosts, with one rank on each or on every other one
VASP, r²SCAN+rVV10+U with spin, self-consistent density and optical spectrum of a supercell of 48 atoms: a median of 84 min of wall time each (47 to 126 over 4 runs, to the nearest minute), on 16 virtual x86-64 CPUs of shared hosts

Further known sources of error: the electrons' incomplete convergence.
